# The orderings of SrEuCdSe3O9 on framework F3

The nominal charges in SrEuCdSe3O9 are Sr +2, Eu +2, Cd +2, Se +4 and O -2. This lists ways in which its elements can be arranged on one framework, each relaxed, atoms and cell together. These energies come from a learned interatomic potential, not from DFT, and are for static structures at zero pressure.

Framework F3 was taken from state S597. In its cell of 60 atoms, Sr, Cd and Eu share sites, which gives 34650 arrangements. With the shared sites taken as alike it has space group P1, and 1 symmetry operations map the cell on itself. 1201 distinct ones were relaxed. A lattice cluster expansion proposed most of them, by importance sampling, but every energy is the potential's own.

The mean cell, in Å and degrees: a 6.586, b 6.982, c 19.650, α 92.2, β 92.9, γ 101.4
Its other atoms, in fractional coordinates:
Se 0.693 0.432 0.533
Se 0.818 0.029 0.970
Se 0.023 0.741 0.869
Se 0.643 0.365 0.803
Se 0.854 0.078 0.698
Se 0.471 0.715 0.638
Se 0.195 0.415 0.035
Se 0.318 0.060 0.468
Se 0.534 0.774 0.367
Se 0.161 0.396 0.304
Se 0.383 0.113 0.198
Se 0.908 0.785 0.113
O 0.201 0.182 0.525
O 0.278 0.522 0.615
O 0.048 0.265 0.726
O 0.974 0.974 0.637
O 0.704 0.294 0.599
O 0.460 0.859 0.573
O 0.534 0.495 0.860
O 0.619 0.836 0.956
O 0.885 0.627 0.554
O 0.293 0.287 0.973
O 0.010 0.603 0.935
O 0.817 0.136 0.896
O 0.355 0.827 0.699
O 0.447 0.172 0.787
O 0.227 0.921 0.892
O 0.132 0.615 0.813
O 0.854 0.918 0.759
O 0.627 0.489 0.733
O 0.703 0.172 0.020
O 0.415 0.562 0.063
O 0.561 0.311 0.229
O 0.536 0.021 0.145
O 0.138 0.525 0.234
O 0.161 0.252 0.094
O 0.044 0.516 0.361
O 0.124 0.869 0.446
O 0.161 0.796 0.112
O 0.811 0.317 0.474
O 0.543 0.649 0.437
O 0.318 0.199 0.401
O 0.811 0.547 0.103
O 0.972 0.199 0.283
O 0.726 0.970 0.386
O 0.864 0.830 0.193
O 0.375 0.964 0.263
O 0.653 0.652 0.312
The shared sites:
1 0.512 0.837 0.820
2 0.668 0.304 0.352
3 0.017 0.856 0.311
4 0.464 0.660 0.185
5 0.665 0.489 0.980
6 0.154 0.276 0.850
7 0.863 0.266 0.163
8 0.346 0.965 0.021
9 0.346 0.182 0.651
10 0.828 0.965 0.515
11 0.984 0.624 0.684
12 0.182 0.533 0.486

Each line gives the elements on the shared sites in that order, the space group before relaxing if it isn't P1, the number of arrangements that symmetry makes the same as this one, the relaxed volume in Å³/atom, and the energy in meV per atom above the lowest state of SrEuCdSe3O9 that the search found. These are the 100 lowest of the 1201, in no order.

Sr Eu Eu Eu Cd Sr Cd Cd Sr Cd Sr Eu, ×1, 14.72, +6.4
Eu Cd Sr Eu Cd Sr Cd Cd Eu Sr Eu Sr, ×1, 14.72, +6.8
Eu Eu Sr Eu Cd Cd Cd Cd Eu Sr Sr Sr, ×1, 14.72, +5.4
Sr Eu Sr Eu Cd Cd Cd Cd Eu Sr Sr Eu, ×1, 14.72, +4.7
Eu Sr Sr Sr Cd Cd Cd Cd Sr Eu Eu Eu, ×1, 14.72, +5.1
Eu Sr Eu Sr Cd Cd Cd Cd Sr Sr Eu Eu, ×1, 14.70, +5.3
Eu Sr Eu Eu Cd Cd Cd Cd Sr Sr Sr Eu, ×1, 14.70, +4.7
Eu Sr Sr Cd Cd Sr Cd Cd Eu Sr Eu Eu, ×1, 14.63, +6.8
Eu Eu Sr Sr Cd Cd Cd Cd Eu Sr Eu Sr, ×1, 14.71, +5.2
Sr Eu Sr Sr Cd Cd Cd Cd Eu Sr Eu Eu, ×1, 14.71, +4.7
Eu Sr Sr Eu Cd Cd Cd Cd Sr Eu Sr Eu, ×1, 14.72, +5.2
Sr Eu Eu Sr Cd Cd Cd Cd Eu Sr Sr Eu, ×1, 14.71, +5.4
Eu Eu Eu Sr Cd Cd Cd Cd Eu Sr Sr Sr, ×1, 14.70, +5.4
Sr Sr Eu Eu Cd Cd Cd Cd Sr Eu Eu Sr, ×1, 14.71, +5.1
Eu Eu Sr Sr Cd Cd Cd Cd Eu Eu Sr Sr, ×1, 14.72, +5.7
Eu Sr Sr Eu Cd Cd Cd Cd Sr Sr Eu Eu, ×1, 14.70, +4.9
Sr Eu Sr Sr Cd Cd Cd Cd Eu Eu Sr Eu, ×1, 14.71, +4.5
Sr Cd Sr Sr Cd Sr Cd Cd Eu Eu Eu Eu, ×1, 14.71, +6.6
Eu Sr Sr Cd Cd Eu Cd Cd Sr Sr Eu Eu, ×1, 14.63, +6.9
Sr Cd Sr Eu Cd Sr Cd Cd Eu Eu Sr Eu, ×1, 14.72, +6.7
Eu Cd Sr Eu Cd Eu Cd Cd Sr Sr Eu Sr, ×1, 14.72, +6.6
Sr Eu Eu Cd Cd Sr Cd Cd Sr Eu Sr Eu, ×1, 14.69, +4.7
Eu Sr Eu Sr Cd Cd Cd Cd Sr Eu Sr Eu, ×1, 14.72, +5.5
Eu Cd Sr Cd Cd Eu Cd Eu Sr Sr Eu Sr, ×1, 14.77, +6.6
Eu Sr Eu Sr Cd Cd Cd Cd Eu Sr Eu Sr, ×1, 14.71, +5.1
Sr Eu Eu Eu Cd Cd Cd Cd Sr Eu Sr Sr, ×1, 14.71, +4.5
Sr Sr Eu Sr Cd Cd Cd Cd Eu Sr Eu Eu, ×1, 14.71, +4.7
Eu Eu Sr Eu Cd Cd Cd Cd Sr Sr Sr Eu, ×1, 14.72, +4.6
Sr Sr Sr Sr Cd Cd Cd Cd Eu Eu Eu Eu, ×1, 14.71, +4.0
Eu Sr Sr Sr Cd Cd Cd Cd Eu Eu Eu Sr, ×1, 14.70, +4.4
Eu Eu Sr Sr Cd Cd Cd Cd Sr Sr Eu Eu, ×1, 14.72, +5.6
Sr Sr Sr Eu Cd Cd Cd Cd Eu Eu Sr Eu, ×1, 14.71, +5.0
Eu Sr Sr Eu Cd Cd Cd Cd Eu Eu Sr Sr, ×1, 14.72, +5.2
Eu Sr Eu Eu Cd Cd Cd Cd Eu Sr Sr Sr, ×1, 14.72, +5.0
Sr Eu Eu Sr Cd Cd Cd Cd Sr Eu Eu Sr, ×1, 14.70, +5.1
Sr Sr Eu Eu Cd Cd Cd Cd Eu Sr Sr Eu, ×1, 14.72, +4.5
Sr Eu Sr Eu Cd Cd Eu Sr Cd Eu Cd Sr, ×1, 15.16, +6.0
Sr Sr Eu Sr Cd Cd Eu Eu Cd Eu Cd Sr, ×1, 15.15, +6.5
Sr Sr Sr Eu Cd Cd Cd Cd Eu Sr Eu Eu, ×1, 14.71, +5.0
Eu Eu Sr Sr Cd Cd Cd Cd Sr Eu Sr Eu, ×1, 14.72, +4.8
Eu Sr Sr Eu Cd Cd Cd Cd Eu Sr Eu Sr, ×1, 14.70, +4.2
Eu Eu Eu Sr Cd Cd Cd Cd Sr Sr Sr Eu, ×1, 14.72, +5.3
Eu Sr Sr Cd Cd Eu Cd Cd Eu Sr Eu Sr, ×1, 14.62, +6.1
Eu Cd Eu Cd Cd Eu Cd Eu Sr Sr Sr Sr, ×1, 14.78, +6.8
Sr Eu Eu Eu Cd Cd Cd Cd Sr Sr Eu Sr, ×1, 14.70, +4.4
Eu Sr Eu Sr Cd Cd Cd Cd Eu Eu Sr Sr, ×1, 14.72, +5.6
Sr Sr Eu Sr Cd Cd Cd Cd Eu Eu Sr Eu, ×1, 14.71, +5.2
Eu Sr Sr Sr Cd Eu Cd Cd Eu Cd Eu Sr, ×1, 14.71, +6.6
Sr Eu Sr Eu Cd Cd Cd Cd Sr Eu Eu Sr, ×1, 14.70, +5.1
Sr Sr Sr Cd Cd Eu Cd Cd Eu Eu Eu Sr, ×1, 14.63, +6.8
Sr Eu Eu Sr Cd Cd Cd Cd Sr Eu Sr Eu, ×1, 14.71, +4.0
Sr Sr Eu Eu Cd Cd Cd Cd Eu Sr Eu Sr, ×1, 14.72, +4.3
Eu Eu Eu Sr Cd Cd Cd Cd Sr Eu Sr Sr, ×1, 14.72, +5.5
Sr Sr Sr Eu Cd Cd Cd Cd Eu Eu Eu Sr, ×1, 14.71, +4.9
Eu Eu Sr Eu Cd Cd Cd Cd Sr Sr Eu Sr, ×1, 14.70, +4.9
Sr Eu Sr Eu Cd Cd Cd Cd Sr Sr Eu Eu, ×1, 14.72, +5.3
Eu Sr Sr Sr Cd Cd Cd Cd Eu Eu Sr Eu, ×1, 14.71, +5.1
Eu Sr Eu Sr Cd Cd Cd Cd Eu Sr Sr Eu, ×1, 14.72, +5.0
Eu Cd Sr Cd Cd Eu Cd Sr Eu Sr Eu Sr, ×1, 14.77, +6.6
Eu Cd Eu Eu Cd Sr Cd Cd Sr Eu Sr Sr, ×1, 14.73, +6.9
Eu Eu Sr Eu Cd Cd Cd Cd Sr Eu Sr Sr, ×1, 14.72, +5.4
Eu Sr Sr Sr Cd Cd Cd Cd Eu Sr Eu Eu, ×1, 14.71, +4.8
Sr Eu Sr Eu Cd Cd Cd Cd Sr Eu Sr Eu, ×1, 14.72, +4.1
Sr Eu Eu Eu Cd Cd Cd Cd Sr Sr Sr Eu, ×1, 14.71, +3.7
Eu Eu Eu Eu Cd Cd Cd Cd Sr Sr Sr Sr, ×1, 14.72, +4.4
Sr Sr Eu Sr Cd Cd Cd Cd Eu Eu Eu Sr, ×1, 14.71, +5.3
Sr Cd Eu Eu Cd Sr Cd Cd Sr Sr Eu Eu, ×1, 14.73, +6.8
Sr Eu Eu Cd Cd Eu Cd Cd Sr Sr Sr Eu, ×1, 14.70, +5.5
Sr Cd Sr Eu Cd Sr Cd Cd Sr Eu Eu Eu, ×1, 14.72, +6.8
Sr Eu Eu Sr Cd Cd Cd Cd Sr Sr Eu Eu, ×1, 14.71, +4.7
Eu Eu Eu Sr Cd Cd Cd Cd Sr Sr Eu Sr, ×1, 14.72, +5.4
Sr Sr Eu Eu Cd Cd Cd Cd Eu Eu Sr Sr, ×1, 14.72, +4.4
Eu Cd Sr Sr Cd Eu Cd Cd Eu Sr Eu Sr, ×1, 14.71, +6.6
Eu Eu Sr Sr Cd Cd Cd Cd Sr Eu Eu Sr, ×1, 14.72, +5.7
Eu Sr Sr Eu Cd Cd Cd Cd Eu Sr Sr Eu, ×1, 14.72, +4.6
Sr Eu Sr Sr Cd Cd Cd Cd Sr Eu Eu Eu, ×1, 14.70, +5.0
Eu Sr Sr Cd Cd Eu Cd Cd Sr Eu Eu Sr, ×1, 14.63, +6.9
Eu Sr Eu Cd Cd Eu Cd Cd Sr Sr Eu Sr, ×1, 14.64, +6.8
Eu Eu Sr Sr Cd Cd Cd Cd Eu Sr Sr Eu, ×1, 14.72, +5.1
Sr Sr Sr Eu Cd Cd Cd Cd Sr Eu Eu Eu, ×1, 14.72, +4.4
Sr Sr Eu Cd Cd Sr Cd Cd Eu Eu Sr Eu, ×1, 14.63, +6.8
Eu Sr Sr Eu Cd Cd Cd Cd Sr Eu Eu Sr, ×1, 14.72, +5.1
Eu Sr Eu Eu Cd Cd Cd Cd Sr Sr Eu Sr, ×1, 14.72, +4.8
Sr Eu Eu Sr Cd Cd Cd Cd Eu Eu Sr Sr, ×1, 14.71, +5.4
Sr Sr Eu Eu Cd Cd Cd Cd Sr Sr Eu Eu, ×1, 14.72, +4.5
Eu Eu Sr Cd Cd Sr Cd Cd Sr Eu Sr Eu, ×1, 14.70, +5.7
Eu Sr Eu Eu Cd Cd Sr Eu Cd Sr Cd Sr, ×1, 15.15, +6.0
Sr Eu Sr Eu Cd Cd Cd Cd Eu Sr Eu Sr, ×1, 14.71, +5.3
Sr Eu Eu Eu Cd Cd Cd Cd Eu Sr Sr Sr, ×1, 14.71, +4.2
Sr Sr Sr Eu Cd Cd Eu Sr Cd Eu Cd Eu, ×1, 15.15, +6.3
Eu Sr Eu Sr Cd Cd Cd Cd Sr Eu Eu Sr, ×1, 14.72, +5.6
Sr Sr Eu Sr Cd Cd Cd Cd Sr Eu Eu Eu, ×1, 14.71, +4.7
Sr Eu Sr Eu Cd Cd Cd Cd Eu Eu Sr Sr, ×1, 14.72, +4.7
Sr Cd Sr Eu Cd Sr Cd Cd Eu Eu Eu Sr, ×1, 14.72, +6.8
Sr Eu Sr Sr Cd Cd Cd Cd Eu Eu Eu Sr, ×1, 14.71, +5.4
Sr Sr Sr Cd Cd Sr Cd Cd Eu Eu Eu Eu, ×1, 14.63, +6.4
Sr Eu Eu Sr Cd Cd Cd Cd Eu Sr Eu Sr, ×1, 14.71, +4.9
Eu Sr Eu Eu Cd Cd Cd Cd Sr Eu Sr Sr, ×1, 14.71, +4.8
Eu Sr Sr Cd Cd Sr Cd Cd Eu Eu Eu Sr, ×1, 14.63, +6.7
Sr Sr Eu Eu Cd Cd Cd Cd Sr Eu Sr Eu, ×1, 14.71, +4.0

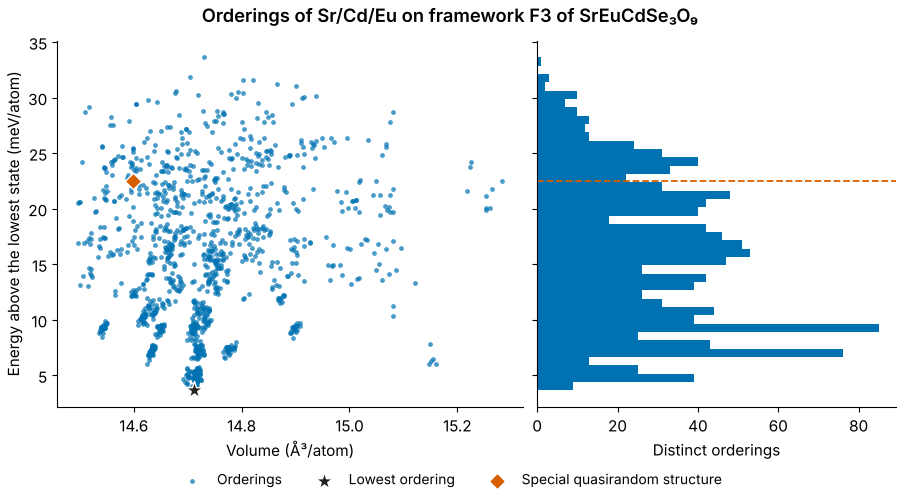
A sample of 1,201 orderings of Sr/Cd/Eu in the 60-atom cell of framework F3, weighted towards low energies, lies from +3.7 to +33.6 meV/atom once relaxed. The special quasirandom structure lies at +22.5.
